# The orderings of Yb5Tl3F24 on framework F3

The nominal charges in Yb5Tl3F24 are Yb +3, Tl +3 and F -1. This lists ways in which its elements can be arranged on one framework, each relaxed, atoms and cell together. These energies come from a learned interatomic potential, not from DFT, and are for static structures at zero pressure.

Framework F3 was taken from state S920. In its cell of 64 atoms, Yb and Tl share sites, which gives 8008 arrangements. With the shared sites taken as alike it has space group P21/c, and 8 symmetry operations map the cell on itself. Symmetry leaves 1022 distinct ones, and all were relaxed.

The mean cell, in Å and degrees: a 7.642, b 7.639, c 13.737, α 82.5, β 97.5, γ 101.4
Its other atoms, in fractional coordinates:
F 0.149 0.695 0.790
F 0.198 0.452 0.288
F 0.303 0.350 0.789
F 0.050 0.801 0.288
F 0.799 0.549 0.714
F 0.849 0.305 0.213
F 0.949 0.200 0.714
F 0.694 0.651 0.212
F 0.923 0.832 0.976
F 0.082 0.754 0.471
F 0.916 0.247 0.531
F 0.074 0.170 0.026
F 0.752 0.583 0.531
F 0.830 0.425 0.026
F 0.168 0.576 0.976
F 0.245 0.418 0.471
F 0.973 0.885 0.630
F 0.027 0.638 0.136
F 0.114 0.526 0.629
F 0.362 0.474 0.135
F 0.636 0.527 0.866
F 0.882 0.475 0.372
F 0.971 0.364 0.866
F 0.025 0.116 0.372
F 0.648 0.195 0.790
F 0.699 0.952 0.287
F 0.803 0.850 0.790
F 0.548 0.302 0.287
F 0.300 0.049 0.715
F 0.350 0.807 0.211
F 0.449 0.698 0.715
F 0.194 0.151 0.211
F 0.422 0.331 0.975
F 0.581 0.254 0.471
F 0.417 0.748 0.532
F 0.574 0.669 0.025
F 0.252 0.082 0.532
F 0.330 0.927 0.025
F 0.668 0.075 0.976
F 0.746 0.918 0.470
F 0.473 0.385 0.630
F 0.527 0.138 0.136
F 0.614 0.025 0.630
F 0.863 0.973 0.136
F 0.134 0.028 0.866
F 0.386 0.977 0.372
F 0.471 0.864 0.866
F 0.523 0.617 0.372
The shared sites:
1 0.619 0.417 0.125
2 0.724 0.310 0.626
3 0.273 0.691 0.376
4 0.379 0.584 0.877
5 0.809 0.727 0.376
6 0.915 0.621 0.877
7 0.083 0.381 0.125
8 0.188 0.274 0.626
9 0.120 0.917 0.124
10 0.225 0.810 0.626
11 0.773 0.190 0.376
12 0.878 0.085 0.877
13 0.309 0.228 0.376
14 0.414 0.120 0.877
15 0.584 0.881 0.124
16 0.688 0.773 0.626

Each line gives the elements on the shared sites in that order, the space group before relaxing if it isn't P1, the number of arrangements that symmetry makes the same as this one, the relaxed volume in Å³/atom, and the energy in meV per atom above the lowest state of Yb5Tl3F24 that the search found. These are the 100 lowest of the 1022, in no order.

Tl Yb Yb Yb Tl Tl Yb Yb Tl Tl Yb Tl Yb Yb Yb Yb, ×8, 12.12, +23.3
Yb Yb Yb Tl Yb Tl Tl Yb Yb Yb Yb Tl Yb Yb Tl Tl, ×8, 12.10, +23.6
Yb Yb Yb Tl Yb Yb Tl Tl Yb Tl Yb Tl Yb Yb Tl Yb, ×8, 12.10, +23.3
Yb Yb Yb Yb Yb Yb Tl Tl Yb Yb Yb Tl Yb Tl Tl Tl, ×8, 12.13, +23.2
Yb Yb Yb Tl Tl Yb Yb Yb Tl Tl Yb Tl Tl Yb Yb Yb, ×8, 12.10, +23.6
Yb Yb Yb Yb Yb Tl Tl Yb Yb Tl Yb Tl Yb Tl Tl Yb, ×8, 12.09, +23.6
Yb Yb Yb Tl Tl Yb Yb Yb Yb Yb Yb Tl Tl Yb Tl Tl, ×8, 12.10, +23.5
Yb Yb Yb Yb Tl Tl Tl Yb Yb Tl Yb Yb Tl Yb Tl Yb, ×8, 12.13, +23.6
Yb Yb Yb Yb Yb Tl Tl Yb Yb Yb Yb Tl Tl Tl Tl Yb, ×8, 12.12, +23.6
Yb Yb Yb Tl Yb Yb Tl Yb Yb Tl Yb Tl Yb Tl Tl Yb, ×8, 12.11, +23.6
Tl Yb Yb Yb Yb Tl Yb Tl Yb Yb Yb Yb Tl Tl Yb Tl, ×8, 12.12, +23.5
Tl Yb Tl Tl Yb Yb Yb Yb Tl Tl Yb Tl Yb Yb Yb Yb, P-1, ×4, 12.17, +22.8
Tl Yb Tl Tl Yb Yb Yb Yb Yb Tl Tl Tl Yb Yb Yb Yb, ×8, 12.16, +23.3
Tl Yb Yb Tl Yb Yb Tl Yb Yb Tl Yb Tl Tl Yb Yb Yb, ×8, 12.12, +23.6
Tl Yb Yb Yb Yb Tl Yb Yb Tl Tl Yb Yb Tl Tl Yb Yb, ×8, 12.11, +22.8
Tl Yb Yb Yb Yb Tl Yb Yb Tl Tl Yb Tl Tl Yb Yb Yb, ×8, 12.09, +23.7
Tl Yb Yb Tl Yb Yb Yb Yb Yb Tl Yb Tl Yb Yb Tl Tl, ×8, 12.13, +23.7
Tl Yb Yb Yb Yb Yb Yb Tl Tl Yb Yb Tl Tl Yb Yb Tl, ×8, 12.09, +23.7
Yb Yb Yb Yb Tl Tl Yb Yb Yb Yb Yb Yb Tl Tl Tl Tl, ×8, 12.15, +23.4
Tl Yb Yb Tl Yb Yb Yb Tl Yb Yb Yb Tl Tl Yb Yb Tl, ×8, 12.10, +23.4
Tl Yb Yb Tl Yb Yb Yb Yb Yb Yb Yb Tl Tl Yb Tl Tl, ×8, 12.12, +23.1
Yb Yb Yb Yb Tl Yb Tl Yb Yb Yb Yb Tl Tl Yb Tl Tl, ×8, 12.12, +23.5
Tl Yb Yb Tl Yb Yb Yb Yb Tl Tl Yb Tl Tl Yb Yb Yb, ×8, 12.12, +22.9
Tl Yb Yb Tl Yb Yb Yb Tl Tl Yb Yb Tl Yb Yb Yb Tl, ×4, 12.08, +23.0
Yb Yb Yb Yb Tl Tl Tl Yb Yb Yb Yb Tl Yb Yb Tl Tl, ×8, 12.13, +23.6
Tl Yb Yb Tl Yb Yb Yb Tl Yb Yb Tl Tl Yb Yb Yb Tl, ×8, 12.10, +23.7
Tl Yb Yb Yb Tl Tl Yb Yb Yb Tl Yb Yb Tl Tl Yb Yb, ×8, 12.10, +23.5
Tl Yb Yb Tl Yb Yb Yb Yb Yb Yb Tl Tl Yb Yb Tl Tl, ×8, 12.13, +23.4
Yb Yb Yb Yb Tl Yb Tl Yb Yb Yb Yb Tl Tl Tl Tl Yb, ×8, 12.13, +23.4
Tl Tl Yb Tl Yb Yb Yb Yb Yb Tl Yb Tl Tl Yb Yb Yb, ×8, 12.15, +23.3
Tl Yb Yb Tl Yb Yb Yb Yb Tl Tl Tl Tl Yb Yb Yb Yb, P-1, ×4, 12.17, +22.6
Tl Yb Yb Yb Yb Tl Yb Yb Tl Tl Tl Tl Yb Yb Yb Yb, ×8, 12.12, +23.4
Tl Tl Yb Yb Yb Yb Yb Yb Tl Tl Yb Tl Tl Yb Yb Yb, ×8, 12.11, +23.7
Yb Yb Yb Yb Yb Tl Yb Yb Yb Tl Tl Yb Yb Tl Tl Tl, ×8, 12.14, +23.7
Yb Yb Yb Yb Yb Tl Tl Yb Yb Yb Tl Tl Yb Tl Tl Yb, ×8, 12.09, +23.6
Yb Yb Yb Tl Yb Yb Tl Yb Yb Tl Yb Tl Yb Yb Tl Tl, ×8, 12.11, +23.4
Tl Yb Yb Yb Yb Tl Yb Tl Yb Yb Tl Yb Yb Tl Yb Tl, ×8, 12.12, +23.7
Yb Yb Yb Yb Yb Tl Tl Yb Yb Yb Yb Tl Tl Yb Tl Tl, ×8, 12.12, +23.4
Tl Yb Yb Tl Tl Yb Yb Yb Yb Tl Yb Tl Tl Yb Yb Yb, ×8, 12.10, +23.6
Yb Yb Yb Tl Tl Yb Yb Tl Yb Yb Yb Tl Tl Yb Tl Yb, ×8, 12.11, +23.4
Yb Yb Yb Yb Yb Yb Tl Yb Yb Tl Yb Tl Tl Tl Tl Yb, ×8, 12.12, +23.6
Tl Yb Yb Yb Tl Yb Yb Yb Tl Tl Yb Tl Tl Yb Yb Yb, ×8, 12.09, +23.6
Yb Yb Yb Yb Tl Tl Yb Tl Yb Yb Yb Yb Yb Tl Tl Tl, ×8, 12.16, +23.4
Yb Yb Yb Tl Yb Yb Yb Tl Yb Yb Yb Tl Tl Yb Tl Tl, ×8, 12.11, +23.3
Tl Yb Yb Yb Tl Tl Yb Yb Tl Tl Yb Yb Tl Yb Yb Yb, ×8, 12.10, +23.6
Tl Yb Yb Tl Yb Yb Yb Yb Yb Tl Yb Tl Tl Yb Yb Tl, ×8, 12.14, +23.6
Tl Yb Yb Tl Yb Yb Yb Yb Tl Tl Yb Tl Yb Tl Yb Yb, ×8, 12.13, +23.5
Yb Yb Yb Yb Yb Tl Tl Yb Yb Tl Yb Yb Tl Tl Tl Yb, ×8, 12.12, +22.9
Yb Yb Tl Tl Yb Yb Tl Yb Yb Tl Yb Tl Yb Yb Tl Yb, ×8, 12.11, +23.0
Tl Yb Yb Tl Yb Yb Yb Tl Tl Yb Yb Tl Tl Yb Yb Yb, P-1, ×4, 12.09, +23.2
Tl Yb Yb Tl Yb Yb Yb Tl Tl Tl Yb Tl Yb Yb Yb Yb, ×8, 12.12, +23.4
Tl Yb Yb Yb Yb Yb Yb Yb Tl Tl Tl Tl Yb Tl Yb Yb, ×8, 12.12, +23.3
Yb Yb Tl Yb Yb Tl Tl Yb Yb Tl Yb Tl Yb Yb Tl Yb, ×8, 12.10, +23.5
Yb Yb Yb Yb Tl Tl Tl Yb Yb Tl Yb Tl Yb Yb Tl Yb, ×8, 12.10, +23.6
Tl Yb Yb Tl Yb Yb Yb Tl Yb Yb Yb Tl Yb Yb Tl Tl, ×8, 12.09, +23.5
Yb Yb Yb Tl Tl Yb Tl Yb Yb Yb Yb Tl Tl Yb Tl Yb, ×4, 12.11, +22.8
Tl Yb Yb Tl Yb Yb Yb Yb Yb Tl Tl Tl Yb Yb Tl Yb, ×8, 12.14, +23.2
Tl Yb Yb Yb Yb Tl Yb Yb Tl Tl Yb Tl Yb Tl Yb Yb, ×8, 12.10, +23.5
Tl Yb Yb Yb Yb Yb Yb Tl Tl Yb Yb Tl Yb Tl Yb Tl, ×8, 12.09, +23.5
Tl Yb Yb Yb Yb Tl Tl Yb Yb Tl Yb Yb Yb Tl Tl Yb, ×8, 12.09, +23.6
Tl Yb Yb Tl Yb Yb Yb Yb Tl Tl Yb Tl Yb Yb Tl Yb, ×8, 12.13, +23.3
Yb Yb Yb Tl Tl Yb Yb Tl Yb Yb Yb Tl Yb Yb Tl Tl, ×8, 12.11, +23.5
Yb Yb Yb Yb Yb Tl Yb Tl Yb Yb Yb Yb Tl Tl Tl Tl, ×8, 12.16, +23.3
Tl Yb Yb Tl Yb Yb Yb Yb Yb Tl Tl Yb Yb Tl Tl Yb, P-1, ×4, 12.15, +23.6
Tl Yb Yb Yb Tl Yb Yb Yb Tl Yb Yb Tl Tl Yb Yb Tl, ×8, 12.09, +23.6
Yb Yb Yb Tl Tl Yb Yb Yb Tl Tl Yb Tl Yb Yb Tl Yb, ×8, 12.13, +23.4
Yb Yb Yb Tl Yb Yb Tl Yb Yb Tl Yb Tl Tl Yb Tl Yb, ×8, 12.11, +22.9
Yb Yb Tl Tl Yb Yb Yb Yb Yb Tl Tl Tl Yb Yb Tl Yb, ×8, 12.11, +23.3
Yb Yb Yb Yb Yb Yb Tl Tl Yb Yb Yb Tl Tl Yb Tl Tl, ×8, 12.11, +23.5
Tl Yb Yb Yb Yb Tl Yb Tl Yb Yb Yb Yb Yb Tl Tl Tl, ×8, 12.12, +23.3
Yb Yb Yb Yb Yb Tl Tl Yb Yb Tl Yb Tl Tl Yb Tl Yb, ×8, 12.10, +23.7
Tl Yb Yb Yb Yb Tl Yb Yb Yb Tl Tl Yb Yb Tl Tl Yb, ×8, 12.12, +23.1
Tl Yb Yb Tl Tl Yb Yb Yb Yb Yb Yb Tl Tl Yb Yb Tl, ×8, 12.10, +23.3
Yb Tl Tl Tl Yb Tl Tl Yb Tl Yb Yb Yb Yb Yb Yb Yb, ×8, 12.13, +23.7
Tl Yb Yb Tl Yb Yb Tl Yb Yb Tl Yb Tl Yb Yb Tl Yb, ×8, 12.10, +23.5
Tl Yb Yb Yb Yb Tl Yb Yb Tl Tl Yb Yb Yb Tl Tl Yb, ×8, 12.10, +23.4
Yb Yb Yb Yb Yb Yb Tl Tl Yb Yb Tl Tl Yb Yb Tl Tl, ×8, 12.10, +23.5
Yb Yb Yb Yb Yb Tl Tl Yb Yb Tl Tl Tl Yb Yb Tl Yb, ×8, 12.08, +23.6
Tl Yb Tl Yb Yb Yb Yb Yb Tl Tl Yb Tl Yb Tl Yb Yb, ×8, 12.12, +23.6
Yb Yb Yb Yb Yb Tl Tl Tl Yb Yb Yb Tl Yb Yb Tl Tl, ×8, 12.12, +23.2
Tl Yb Yb Tl Tl Yb Yb Yb Yb Tl Yb Tl Yb Yb Tl Yb, ×8, 12.11, +23.7
Tl Yb Yb Yb Yb Tl Yb Yb Yb Tl Yb Yb Tl Tl Tl Yb, ×8, 12.11, +23.3
Tl Yb Tl Tl Yb Yb Yb Yb Yb Tl Yb Tl Yb Yb Tl Yb, ×8, 12.14, +23.3
Yb Yb Yb Tl Yb Yb Tl Tl Yb Yb Yb Tl Yb Yb Tl Tl, ×4, 12.10, +22.6
Tl Yb Yb Tl Tl Yb Yb Yb Yb Yb Yb Tl Tl Yb Tl Yb, ×8, 12.08, +23.6
Tl Yb Yb Yb Tl Yb Yb Tl Tl Tl Yb Tl Yb Yb Yb Yb, ×8, 12.12, +23.6
Yb Yb Yb Tl Yb Yb Tl Yb Yb Tl Tl Tl Yb Yb Tl Yb, ×8, 12.11, +22.7
Yb Yb Yb Tl Tl Yb Yb Yb Yb Tl Yb Tl Tl Yb Tl Yb, ×8, 12.11, +23.5
Yb Yb Yb Yb Yb Tl Tl Yb Yb Yb Yb Tl Yb Tl Tl Tl, ×8, 12.13, +23.4
Tl Yb Yb Yb Tl Yb Yb Yb Tl Yb Yb Tl Tl Tl Yb Yb, ×8, 12.09, +23.4
Tl Yb Yb Tl Yb Yb Yb Yb Yb Yb Tl Tl Tl Yb Yb Tl, ×8, 12.13, +23.6
Tl Yb Yb Yb Tl Tl Yb Yb Yb Tl Yb Yb Yb Tl Tl Yb, ×8, 12.11, +23.3
Tl Yb Yb Tl Yb Yb Yb Yb Yb Tl Yb Tl Tl Yb Tl Yb, ×8, 12.13, +23.3
Yb Yb Yb Yb Tl Yb Tl Yb Yb Tl Yb Tl Tl Yb Tl Yb, ×8, 12.11, +23.5
Tl Yb Yb Tl Yb Yb Yb Yb Tl Yb Yb Tl Tl Yb Yb Tl, P-1, ×4, 12.10, +22.8
Yb Yb Yb Tl Yb Yb Yb Tl Yb Yb Tl Tl Yb Yb Tl Tl, ×8, 12.10, +23.5
Tl Yb Yb Tl Yb Yb Yb Yb Tl Tl Yb Tl Yb Yb Yb Tl, ×8, 12.12, +23.3
Yb Yb Yb Yb Yb Tl Tl Tl Yb Yb Yb Yb Yb Tl Tl Tl, ×4, 12.16, +22.4
Tl Yb Yb Yb Yb Tl Yb Yb Tl Yb Tl Tl Yb Tl Yb Yb, ×8, 12.10, +23.6
Yb Yb Yb Yb Tl Tl Yb Yb Yb Tl Yb Yb Tl Tl Tl Yb, ×8, 12.14, +23.2

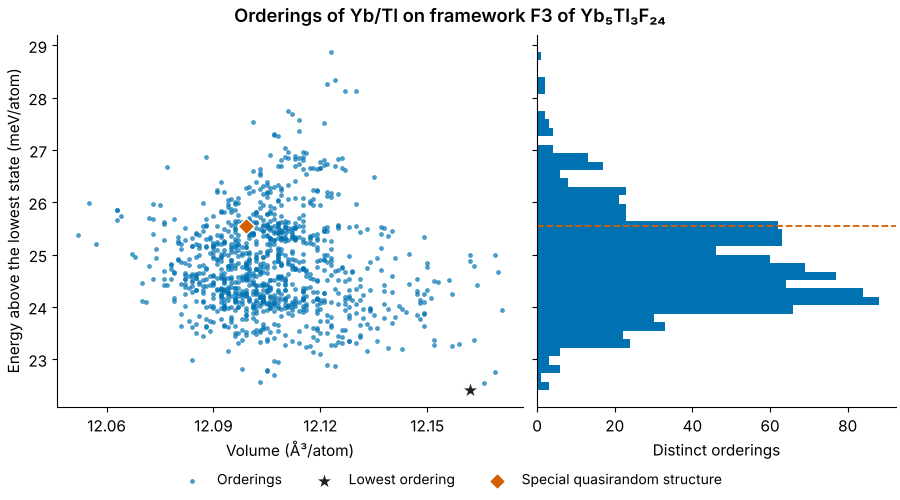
The 1,022 distinct orderings of Yb/Tl in the 64-atom cell of framework F3 lie from +22.4 to +28.9 meV/atom once relaxed. The special quasirandom structure lies at +25.5. The mean over all arrangements is +24.8.
